# Piezoelectricity, polarisation and second harmonics: TiBe2Se3O10, polymorph S1

The nominal charges in TiBe2Se3O10 are Ti +4, Be +2, Se +4 and O -2.

## Strained cells

The point group 1 has no inversion centre, so a strain can polarise the crystal. The relaxed cell was strained in each of the six ways, in both senses, with the atoms held at their fractional places. Each cell gave its polarisation as a Berry phase, its stress and its forces, in r²SCAN+rVV10 in our DFT code, on a mesh of 6×5×4 k-points. Shears are engineering strains, and a positive stress is a tension. The phases are along the cell's three vectors, in cycles, and only their changes mean anything. For each cell our DFT code printed the axis, the mesh, and the electronic, ionic and total phases, and returned the stress in GPa, as xx, yy, zz, yz, xz and xy, and the forces in eV/Å:

```
strain xx +1%
b1 6×5×4 0.82570235 57.87138629 58.69708864
b2 6×5×4 -0.78710619 60.88491346 60.09780727
b3 6×5×4 0.01026382 69.36930364 69.37956747
stress 2.5807 0.8793 0.9378 0.0688 0.0134 0.1899
Be1 0.04735 -0.03625 -0.05052
Be2 -0.00216 -0.02735 0.03024
O1 -0.15068 -0.08358 -0.10100
O2 0.01390 -0.07147 0.01939
O3 0.06667 -0.02421 0.01638
O4 -0.40453 -0.10462 0.05454
O5 -0.01952 0.03509 0.05225
O6 0.15967 0.10299 -0.00404
O7 0.04162 -0.05871 -0.02505
O8 -0.07930 -0.10602 0.04664
O9 -0.10619 -0.06825 -0.03341
O10 0.01794 -0.09052 0.03085
Ti1 0.08631 0.05079 0.12226
Se1 0.41231 0.21687 0.07834
Se2 -0.23814 0.04308 -0.17744
Se3 0.15472 0.22217 -0.05941

strain xx -1%
b1 6×5×4 0.82227725 57.87138629 58.69366354
b2 6×5×4 -0.78550689 60.88491346 60.09940656
b3 6×5×4 0.00709976 69.36930364 69.37640340
stress -2.7321 -0.9424 -0.9944 -0.0776 -0.0139 -0.2176
Be1 -0.06441 0.03890 0.05534
Be2 0.00060 0.02886 -0.03530
O1 0.15280 0.08461 0.10778
O2 -0.01177 0.07278 -0.01910
O3 -0.06796 0.02686 -0.01837
O4 0.44622 0.11964 -0.06034
O5 0.02069 -0.03784 -0.05533
O6 -0.17691 -0.11131 -0.00295
O7 -0.04208 0.05960 0.02551
O8 0.07809 0.10618 -0.04846
O9 0.12205 0.06794 0.03106
O10 -0.02027 0.09430 -0.02877
Ti1 -0.08122 -0.04698 -0.12698
Se1 -0.45301 -0.23545 -0.07560
Se2 0.25462 -0.03836 0.19071
Se3 -0.15748 -0.22974 0.06083

strain yy +1%
b1 6×5×4 0.82757311 57.87138629 58.69895940
b2 6×5×4 -0.78760300 60.88491346 60.09731045
b3 6×5×4 0.00708177 69.36930364 69.37638542
stress 0.8822 2.3201 0.9128 0.0532 -0.1394 0.0072
Be1 -0.02955 0.01231 0.04580
Be2 -0.02718 0.04645 0.01687
O1 -0.08720 -0.06380 -0.07033
O2 0.04478 -0.10752 0.04700
O3 0.04015 0.04856 -0.06142
O4 -0.06838 -0.01520 0.01554
O5 0.03038 -0.03137 0.02029
O6 0.02428 0.04564 0.00818
O7 0.06046 -0.20396 -0.12428
O8 -0.16525 -0.26081 0.08285
O9 0.08305 -0.21678 -0.12624
O10 0.00195 -0.19854 0.03256
Ti1 0.10758 0.25777 -0.15281
Se1 -0.00124 0.12048 0.22242
Se2 -0.07287 0.27026 0.04618
Se3 0.05900 0.29651 -0.00259

strain yy -1%
b1 6×5×4 0.82040761 57.87138629 58.69179390
b2 6×5×4 -0.78489755 60.88491346 60.10001590
b3 6×5×4 0.01023577 69.36930364 69.37953941
stress -0.9394 -2.4539 -0.9663 -0.0566 0.1600 -0.0007
Be1 0.03263 -0.02262 -0.04759
Be2 0.03409 -0.05227 -0.01911
O1 0.08753 0.05747 0.07340
O2 -0.04639 0.10782 -0.05171
O3 -0.04166 -0.04443 0.06843
O4 0.06988 0.01443 -0.01658
O5 -0.03639 0.03832 -0.01841
O6 -0.02404 -0.04518 -0.00904
O7 -0.06533 0.21075 0.13326
O8 0.17748 0.27149 -0.09117
O9 -0.09157 0.22958 0.13426
O10 -0.00129 0.20257 -0.03440
Ti1 -0.11605 -0.26279 0.16345
Se1 0.00581 -0.12423 -0.23483
Se2 0.07465 -0.28046 -0.05194
Se3 -0.05939 -0.30047 0.00200

strain zz +1%
b1 6×5×4 0.81919605 57.87138629 58.69058234
b2 6×5×4 -0.78330951 60.88491346 60.10160394
b3 6×5×4 0.01006014 69.36930364 69.37936379
stress 0.9367 0.9077 2.3594 0.0492 -0.1525 0.0213
Be1 -0.03757 -0.03665 0.02725
Be2 0.01890 0.01900 -0.06475
O1 -0.08514 -0.08777 -0.16115
O2 0.01225 -0.02260 0.05488
O3 0.05796 0.06607 -0.08665
O4 0.01429 0.03522 0.11844
O5 -0.06073 0.01008 0.16486
O6 0.01433 0.07578 -0.07400
O7 0.03569 -0.12738 0.03363
O8 -0.02553 -0.03381 -0.09524
O9 0.02615 -0.08031 -0.09771
O10 -0.01546 -0.11891 0.11394
Ti1 0.00771 0.03653 0.02911
Se1 -0.01734 -0.02454 0.31604
Se2 -0.09868 0.17405 -0.13824
Se3 0.15314 0.11522 -0.14040

strain zz -1%
b1 6×5×4 0.82873278 57.87138629 58.70011906
b2 6×5×4 -0.78935494 60.88491346 60.09555851
b3 6×5×4 0.00729262 69.36930364 69.37659627
stress -0.9956 -0.9717 -2.4879 -0.0442 0.1619 -0.0251
Be1 0.04271 0.04446 -0.03020
Be2 -0.02626 -0.02031 0.07811
O1 0.08688 0.09013 0.16523
O2 -0.00752 0.01979 -0.05248
O3 -0.06265 -0.07438 0.08244
O4 -0.01723 -0.03813 -0.12717
O5 0.06886 -0.01458 -0.17692
O6 -0.00859 -0.08018 0.08454
O7 -0.03531 0.13307 -0.04746
O8 0.02253 0.02805 0.10618
O9 -0.02821 0.08179 0.10013
O10 0.02042 0.12643 -0.12388
Ti1 -0.00580 -0.02690 -0.02443
Se1 0.01756 0.03004 -0.32656
Se2 0.09686 -0.18457 0.14388
Se3 -0.16428 -0.11472 0.14858

strain yz +2%
b1 6×5×4 0.83496172 57.87138629 58.70634801
b2 6×5×4 -0.78817173 60.88491346 60.09674173
b3 6×5×4 0.00765401 69.36930364 69.37695766
stress 0.1092 0.0476 0.0369 2.0124 0.1199 -0.3037
Be1 0.02609 0.05256 -0.18635
Be2 0.02408 -0.02467 -0.00836
O1 -0.17169 -0.18452 -0.16102
O2 -0.04588 0.07871 -0.04399
O3 0.04676 -0.18679 0.12582
O4 0.07278 0.09540 0.06727
O5 -0.02237 0.10181 0.05972
O6 0.05404 0.01707 0.07038
O7 0.11144 -0.21739 -0.27706
O8 0.06580 0.06467 -0.00735
O9 0.06770 -0.20030 -0.14676
O10 0.10383 0.13849 -0.22587
Ti1 -0.20266 -0.28004 0.15673
Se1 -0.15739 0.45970 -0.04704
Se2 -0.23295 0.08401 0.39938
Se3 0.26039 0.00127 0.22451

strain yz -2%
b1 6×5×4 0.81316403 57.87138629 58.68455032
b2 6×5×4 -0.78468226 60.88491346 60.10023120
b3 6×5×4 0.00980303 69.36930364 69.37910668
stress -0.1836 -0.1720 -0.1497 -2.0257 -0.0872 0.3021
Be1 -0.01802 -0.04486 0.18247
Be2 -0.02327 0.02270 0.00310
O1 0.18490 0.19216 0.17506
O2 0.04239 -0.07788 0.03621
O3 -0.05052 0.16310 -0.10191
O4 -0.07484 -0.09932 -0.07408
O5 0.02119 -0.09827 -0.06169
O6 -0.05774 -0.02296 -0.07198
O7 -0.12189 0.24791 0.29975
O8 -0.05880 -0.05358 0.01172
O9 -0.08133 0.21886 0.16282
O10 -0.09598 -0.12467 0.21070
Ti1 0.19579 0.27678 -0.15356
Se1 0.16768 -0.46332 0.00704
Se2 0.23908 -0.11952 -0.39742
Se3 -0.26865 -0.01710 -0.22822

strain xz +2%
b1 6×5×4 0.82661111 57.87138629 58.69799740
b2 6×5×4 -0.78610029 60.88491346 60.09881316
b3 6×5×4 0.00714741 69.36930364 69.37645105
stress -0.0325 -0.3393 -0.3686 0.0959 2.3000 0.1992
Be1 -0.08334 -0.05813 -0.11940
Be2 0.07265 0.09869 0.09954
O1 -0.21417 -0.19470 -0.18805
O2 0.05191 -0.09734 -0.03465
O3 0.02038 0.05727 0.12087
O4 0.19051 0.07102 0.00069
O5 0.12068 -0.03737 -0.13916
O6 0.06152 0.17449 0.01243
O7 -0.02904 0.11264 0.06131
O8 0.04619 0.14542 -0.06523
O9 -0.11738 0.10964 0.06368
O10 0.02121 0.18922 -0.09966
Ti1 0.22876 -0.35638 0.07206
Se1 0.21251 -0.17281 0.01217
Se2 -0.41053 -0.37475 -0.15695
Se3 -0.17187 0.33309 0.36038

strain xz -2%
b1 6×5×4 0.82134401 57.87138629 58.69273030
b2 6×5×4 -0.78652505 60.88491346 60.09838841
b3 6×5×4 0.01031174 69.36930364 69.37961538
stress -0.0878 0.2588 0.2603 -0.1110 -2.3024 -0.2057
Be1 0.08388 0.06448 0.12347
Be2 -0.08246 -0.09652 -0.10494
O1 0.22949 0.20520 0.20095
O2 -0.04505 0.10005 0.03619
O3 -0.02802 -0.06009 -0.12887
O4 -0.19180 -0.07621 -0.00576
O5 -0.10211 0.02954 0.11588
O6 -0.07569 -0.19099 -0.00567
O7 0.02894 -0.10522 -0.06011
O8 -0.04590 -0.14247 0.06648
O9 0.11645 -0.10085 -0.06341
O10 -0.02552 -0.17250 0.09343
Ti1 -0.22683 0.36084 -0.09255
Se1 -0.20696 0.16571 -0.01443
Se2 0.42810 0.36547 0.18046
Se3 0.14345 -0.34644 -0.34110

strain xy +2%
b1 6×5×4 0.81349622 57.87138629 58.68488251
b2 6×5×4 -0.78918927 60.88491346 60.09572418
b3 6×5×4 0.01464284 69.36930364 69.38394648
stress 0.3444 -0.0501 0.0122 -0.3081 0.2063 2.1600
Be1 -0.08995 -0.09117 0.00479
Be2 -0.07812 -0.09271 0.06127
O1 -0.13523 -0.16580 -0.16898
O2 -0.17850 0.11544 -0.12952
O3 -0.05568 0.07985 0.00846
O4 -0.17732 -0.14309 0.03648
O5 0.06098 0.08594 -0.05105
O6 0.17994 0.08000 0.12952
O7 -0.12504 0.13181 0.11329
O8 -0.17148 -0.28944 0.07617
O9 -0.18477 0.16941 0.09690
O10 -0.23514 -0.02441 0.15426
Ti1 0.12272 0.26363 -0.18927
Se1 0.44675 0.02120 -0.16780
Se2 0.12066 -0.22125 -0.32751
Se3 0.50014 0.08057 0.35300

strain xy -2%
b1 6×5×4 0.83438089 57.87138629 58.70576718
b2 6×5×4 -0.78361727 60.88491346 60.10129618
b3 6×5×4 0.00275835 69.36930364 69.37206199
stress -0.4693 -0.0664 -0.0803 0.2975 -0.1981 -2.1676
Be1 0.09363 0.09021 -0.00396
Be2 0.08916 0.09302 -0.06663
O1 0.14818 0.17264 0.18707
O2 0.16553 -0.10218 0.11869
O3 0.04610 -0.07309 -0.00977
O4 0.20080 0.14939 -0.04241
O5 -0.07267 -0.09261 0.05610
O6 -0.19045 -0.08359 -0.12993
O7 0.12279 -0.12158 -0.10389
O8 0.18352 0.31421 -0.08779
O9 0.18026 -0.16046 -0.08764
O10 0.23432 0.03407 -0.15926
Ti1 -0.12177 -0.26821 0.19951
Se1 -0.46419 -0.03833 0.16098
Se2 -0.11407 0.20482 0.32648
Se3 -0.50117 -0.11832 -0.35754
```

A change of one cycle is a polarisation of one electron's charge times that vector over the volume. For the strain zz the phases change by -0.00954, 0.00605, 0.00277 over 2%. Multiplying by the unstrained vectors, dividing by 211.49 Å³ and by the strain, and taking 1 e/Å² as 16.022 C/m² gives -0.100, 0.183, 0.073 C/m² along x, y and z. Here and below a 3×6 matrix has the polarisation along x, y and z as rows and the strains xx, yy, zz, yz, xz and xy as columns. With the atoms held, and averaged over the symmetry, the piezoelectric tensor e in C/m² is:

```
 0.065   0.083  -0.100   0.166   0.037  -0.165
-0.007  -0.103   0.183  -0.056  -0.012  -0.007
 0.084  -0.084   0.073  -0.029  -0.042   0.158
```

Real atoms don't stay put. The strain's forces on them, Λ, shift them by Φ⁻¹Λ, where Φ is the force constants, and the Born charges turn those shifts into a polarisation. The shifts, in Å for a strain of 1, are the following for one atom of each site, along x, y and z:

| Site | xx | yy | zz | yz | xz | xy |
| --- | --- | --- | --- | --- | --- | --- |
| Be1 | -0.48 -0.32 0.16 | -0.49 0.18 0.71 | 0.20 -0.09 1.14 | 0.03 0.40 -0.01 | 1.00 0.14 -0.03 | -0.01 -0.31 -0.15 |
| Be2 | 0.88 -0.34 0.01 | 0.22 0.22 -0.29 | 0.83 -0.28 -0.42 | 0.44 0.26 -0.24 | 0.22 0.06 0.40 | -0.24 -0.40 0.35 |
| O1 | -0.36 1.00 -0.79 | 0.34 1.18 -0.47 | -0.18 1.05 -2.07 | -0.25 -0.85 0.41 | -1.48 -0.43 0.12 | 0.66 0.30 -0.01 |
| O2 | 0.40 -0.25 -0.27 | 0.72 0.32 -0.69 | 0.31 0.41 -0.81 | 0.09 -0.42 0.25 | -0.15 -0.14 0.03 | -0.21 0.00 0.35 |
| O3 | 1.44 -0.33 0.20 | 0.84 -0.30 -0.49 | 0.79 -0.21 -0.27 | 0.41 -0.08 -0.49 | 0.58 0.35 0.46 | -0.37 0.31 -0.02 |
| O4 | -1.99 1.31 0.42 | -0.58 0.71 0.50 | 0.43 0.51 1.94 | 0.11 1.59 -0.03 | 2.23 -0.05 0.08 | 0.47 -0.68 0.14 |
| O5 | 0.60 0.27 -0.11 | 1.10 0.02 0.65 | 0.62 0.04 0.58 | 0.30 0.31 0.46 | 0.34 -0.09 0.24 | 0.15 0.02 0.32 |
| O6 | 0.59 0.57 -0.59 | -0.01 0.24 -0.52 | -0.70 0.59 -1.65 | -0.33 -0.29 0.70 | -2.09 0.86 0.40 | 0.15 0.34 0.05 |
| O7 | 0.75 -0.51 -0.05 | -0.35 -0.91 -0.52 | -0.09 -1.89 0.17 | 0.07 0.14 -0.68 | 0.00 -0.06 0.14 | -0.65 -0.37 0.29 |
| O8 | -0.94 -0.03 0.20 | -1.15 -0.23 0.04 | -0.79 -0.08 -0.21 | -0.17 -0.82 -0.25 | 0.18 0.12 -0.08 | -0.37 -0.38 -0.37 |
| O9 | -1.56 -1.08 0.58 | -0.32 -1.73 1.10 | 0.31 -0.09 1.53 | 0.09 0.28 0.30 | 1.27 0.33 0.00 | -0.15 0.38 -0.57 |
| O10 | 0.36 -0.57 0.26 | -0.15 -1.53 -0.16 | -0.35 -0.34 0.78 | -0.42 -0.40 -1.06 | -1.43 -0.30 -1.06 | -1.03 0.21 -0.18 |
| Ti1 | -0.06 -0.01 0.47 | -0.07 0.25 -0.48 | -1.01 0.16 -0.25 | -0.42 -0.98 0.10 | -0.11 -0.06 -0.32 | -0.09 0.28 -0.30 |
| Se1 | 0.02 0.04 0.68 | -0.21 0.12 0.58 | 0.37 0.41 1.83 | 0.11 1.43 -0.07 | 2.04 0.15 0.16 | 0.68 0.08 -0.43 |
| Se2 | -0.44 -0.47 -0.46 | -0.38 -0.20 0.01 | -0.98 -0.80 -0.98 | -0.40 0.11 0.18 | -1.73 -0.59 -0.80 | 0.08 -0.12 -0.31 |
| Se3 | 0.77 0.71 -0.73 | 0.47 1.65 0.01 | 0.25 0.61 -1.30 | 0.33 -0.68 0.45 | -0.88 -0.27 0.25 | 0.93 0.32 0.83 |

They add this to e, in C/m²:

```
 0.092  -0.275  -0.159  -0.209   0.060   0.454
 0.109   0.824  -0.098   0.185  -0.093  -0.057
-0.011   0.148  -0.014   0.187  -0.119  -0.228
```

So the whole tensor is:

```
 0.156  -0.192  -0.258  -0.042   0.097   0.289
 0.102   0.721   0.086   0.129  -0.105  -0.064
 0.073   0.064   0.059   0.159  -0.161  -0.070
```

Its largest entry has a size of 0.72 ± 0.02 C/m². Worked out again, it changes by 0.003 with every frequency raised by 0.18%, as the tests moved the first frozen mode, with its noise added in quadrature; by 0.017 with the Born charges raised by the program's estimate of their error. In quadrature those give 0.017. With the field's response in HSE06 instead it is 0.72 C/m², which the error bar leaves out.

The same shifts lower the elastic constants by ΛᵀΦ⁻¹Λ/V, from a mean of 248.9 GPa for C₁₁, C₂₂ and C₃₃ with the atoms held to 95.7. At zero field, in GPa, they are:

```
105.6   19.1   19.7   -0.7  -10.2   -2.3
 19.1   96.6   20.3   -0.1   -3.5   -6.9
 19.7   20.3   84.8   11.9  -23.4    3.1
 -0.7   -0.1   11.9   30.3    1.2   -5.1
-10.2   -3.5  -23.4    1.2   22.9    3.2
 -2.3   -6.9    3.1   -5.1    3.2   33.9
```

The response to a stress is d = e C⁻¹, in pC/N:

```
  2.61   -1.00   -4.10    1.85   -0.32    9.21
 -0.47    8.28   -4.18    6.59   -8.41    1.94
  0.19    1.05   -3.65    7.22  -10.94    0.61
```

Over all directions, the largest longitudinal coefficient, the charge on two faces for a force across them, is 9.7 ± 0.4 pC/N, along (-0.19, 0.92, 0.35). Worked out again, it changes by 0.16 with every frequency raised by 0.18%, as the tests moved the first frozen mode, with its noise added in quadrature; by 0.26 with the Born charges raised by the program's estimate of their error. In quadrature those give 0.30. With the field's response in HSE06 instead it is 9.6 pC/N, which the error bar leaves out. The strained cells' mesh, cutoff and step weren't tested, and aren't in these error bars. In Kelvin's form, which doubles the shear constants, the lowest eigenvalue of the elastic constants is 20.3 GPa.

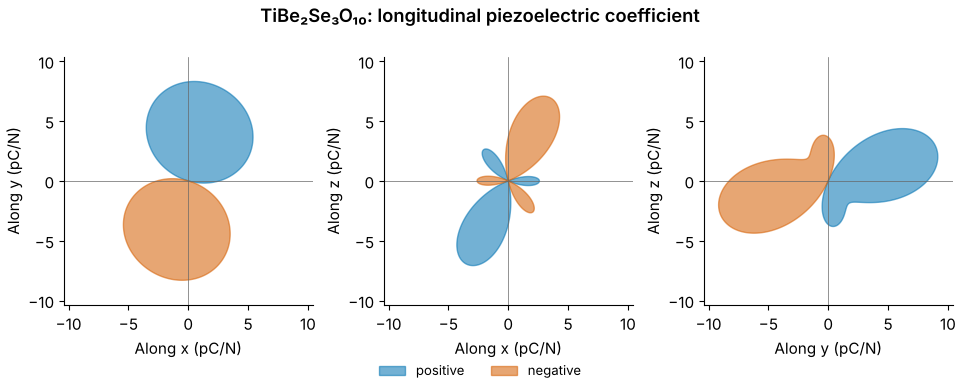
The longitudinal piezoelectric coefficient of polymorph S1 of TiBe2Se3O10 in the three Cartesian planes. The distance from the centre is its size along that direction, and the colour its sign. A plane that looks empty has almost none.

## Polarisation

The point group 1 is polar. A polarisation has a meaning only against a non-polar reference, and the nearest centrosymmetric arrangement that was found in this cell needs an atom to move by 1.51 Å, so none is given.

## Second harmonics

Third-order perturbation theory in r²SCAN gives the electrons' static second-order susceptibility, half of which is the second-harmonic tensor. In pm/V, with the harmonic's polarisation as rows and the pump's pairs xx, yy, zz, yz, xz and xy as columns, it returned the susceptibility:

```
 -4.5266    1.1312    1.1187    0.1301    4.2525   -3.3989
 -3.3989  -11.8158   -3.1683   -4.0609    0.1301    1.1312
  4.2525   -4.0609   -0.7339   -3.1683    1.1187    0.1301
```

Halved and averaged over the symmetry, that is:

```
-2.263   0.566   0.559   0.065   2.126  -1.699
-1.699  -5.908  -1.584  -2.030   0.065   0.566
 2.126  -2.030  -0.367  -1.584   0.559   0.065
```

The largest static second-harmonic coefficient is d₂₂ = -5.91 ± 0.08 pm/V, and the root mean square for a powder is 3.92. That error bar is the program's own bound. These are the limits at long wavelength. The indices' dispersion, which decides whether the phases can be matched, isn't included.

The error bars are numerical, and rounded up. They leave out the functional's own error, which is usually the larger, and all effects of temperature.

```
Our DFT code, r²SCAN+rVV10, the stress and forces of a strained cell: 16 atoms (P1 at rest), 6×5×4 k-points, 500 eV, 7 s (median of 12 runs) on one NVIDIA H100 GPU
```

## Limits

All values are at 0 K, for a single domain.
